# The defects' optical transitions: Sr6Ti3Ge2RuO18, polymorph F1

The nominal charges in Sr6Ti3Ge2RuO18 are Sr +2, Ti +4, Ge +4, Ru +4 and O -2.

Light moves an electron faster than the atoms can follow. So a defect absorbs at its level's distance from a band plus the energy by which its new charge then relaxes, and emits at that distance less the relaxation of its old one. Each of those relaxation energies needs one charge calculated with the atoms where the other charge had left them.

The supercell of 60 atoms, the settings of VASP's r²SCAN+rVV10+U, the formation energy and the crystal's chemical potentials are those of the native point defects. There the perfect cell's energy was −742.3800 eV, and the band edges gave E_v = 4.532 eV and a gap of 1.01 eV.

In such a cell the atoms screen the old charge q′, and only the electrons screen the new one, q. A unit charge's images cost 0.4762 eV with the electronic permittivity (as DFT gave it for the dielectric response, with principal values of 4.82, 4.91 and 4.99) and 0.0694 eV with the static one, so the relaxed atoms hold a charge p = −q′(1 − 0.0694/0.4762). After Gake, Kumagai, Freysoldt and Oba, the correction is then the old charge's own, less 0.4762(q′ + p)², plus 0.4762(q + p)², less (q + p)C + (q − q′)C′. C is the constant by which the sudden change of potential at the far atoms differs from a point charge's, and C′ is the old charge's such constant, from its table. That point charge is put on the atom with the largest share of the orbital, if that is over a quarter, and otherwise on the defect. A transition's error bar has those two constants' scatter and the two states' change with k. Levels in the gap were taken with common defects first. The list needn't be complete, and some of its defects may be rare.

## The Ge-on-Ru antisite (0/−1)

Among the native defects, the two relaxed states gave these values.

| State | E_defect − E_perfect (eV) | Far atoms' constant (V) | E_corr (eV) | E_f against the pure elements, at E_F = 0 (eV) |
|---|---|---|---|---|
| Ge-on-Ru antisite at 0 | 7.643 | 0.000 | 0.000 | −1.98 |
| Ge-on-Ru antisite at −1 | 12.839 | 0.013 | 0.082 | −1.23 |

At charge 0, with the atoms of charge −1, VASP ended with these iterations and levels, in eV.

```
       N       E                     dE             d eps       ncg     rms          rms(c)
...
DAV:  14    -0.734465614209E+03    0.11639E+00   -0.19944E-01  1264   0.125E+00    0.250E+00
DAV:  15    -0.734423964465E+03    0.41650E-01   -0.89244E-02  1260   0.103E+00    0.143E+00
DAV:  16    -0.734409103416E+03    0.14861E-01   -0.57328E-02  1168   0.562E-01    0.689E-01
DAV:  17    -0.734406776313E+03    0.23271E-02   -0.24866E-02  1248   0.419E-01    0.321E-01
DAV:  18    -0.734407309660E+03   -0.53335E-03   -0.42466E-03  1104   0.158E-01    0.159E-01
DAV:  19    -0.734407252621E+03    0.57039E-04   -0.10142E-03  1000   0.927E-02
   1 F= -.73440725E+03 E0= -.73440725E+03  d E =-.304870E-27  mag=     2.0000

  free  energy   TOTEN  =      -734.40725262 eV
  energy  without entropy=     -734.40725262  energy(sigma->0) =     -734.40725262

 spin component 1
 k-point     1 :       0.1470    0.1870    0.2500
  band No.  band energies     occupation
    208       3.0720      1.00000
    209       3.1221      1.00000
    210       3.1515      1.00000
    211       3.2570      1.00000
    212       3.3106      1.00000
    213       3.4829      1.00000
    214       6.3923      0.00000
    215       6.7562      0.00000
    216       6.8167      0.00000
    217       6.8431      0.00000
    218       6.8723      0.00000
    219       6.9352      0.00000
 spin component 2
 k-point     1 :       0.1470    0.1870    0.2500
  band No.  band energies     occupation
    206       3.0607      1.00000
    207       3.0860      1.00000
    208       3.1572      1.00000
    209       3.2722      1.00000
    210       3.3213      1.00000
    211       3.9685      1.00000
    212       5.0212      0.00000
    213       5.1332      0.00000
    214       6.7407      0.00000
    215       6.8305      0.00000
    216       6.8581      0.00000
    217       6.8758      0.00000
```

This single point took 2 min of wall time on 16 CPU cores. Its potentials at the atoms were these, and are compared with those of the old charge's relaxed cell. Its atoms are O 1 to 36, Ti 37 to 42, Ge 43 to 47, Sr 48 to 59 and Ru 60.

```
       1 -73.5908       2 -73.5641       3 -73.5492       4 -73.6022       5 -73.5973
       6 -73.4966       7 -73.6193       8 -73.5809       9 -74.3682      10 -73.6321
      11 -73.5611      12 -73.6480      13 -74.5603      14 -73.6322      15 -73.6416
      16 -73.6217      17 -73.6357      18 -73.5743      19 -73.6207      20 -74.1818
      21 -73.5785      22 -73.6259      23 -73.5843      24 -73.6396      25 -73.5826
      26 -73.5994      27 -73.6503      28 -74.5685      29 -74.1836      30 -74.3569
      31 -73.6320      32 -73.5233      33 -73.4920      34 -73.5795      35 -73.5245
      36 -73.5465      37 -58.0293      38 -58.0509      39 -58.1299      40 -58.0296
      41 -58.1353      42 -58.0457      43 -35.8931      44 -35.8942      45 -35.8965
      46 -35.8391      47 -35.8479      48 -39.3529      49 -39.3546      50 -39.3517
      51 -39.3633      52 -39.3556      53 -39.1029      54 -39.3665      55 -39.1139
      56 -39.1138      57 -39.3533      58 -39.1052      59 -39.3556      60 -69.5731
```

Here p = 0.854, and C = 0.084 V with a scatter of 0.042 V, so the correction is 0.082 − 0.4762 × (−0.146)² + 0.4762 × (0.854)² − (0.854)(0.084) − (+1)(0.013) = +0.335 eV. Charge 0 then relaxes by (−734.4072 + (0.335)) − (−734.7371 + (0.000)) = 0.66 eV.

At charge −1, with the atoms of charge 0, VASP ended with these iterations and levels, in eV.

```
       N       E                     dE             d eps       ncg     rms          rms(c)
...
DAV:  20    -0.729218644090E+03    0.21792E-01   -0.52373E-02  1008   0.593E-01    0.745E-01
DAV:  21    -0.729215795317E+03    0.28488E-02   -0.26605E-02  1208   0.367E-01    0.392E-01
DAV:  22    -0.729215241675E+03    0.55364E-03   -0.30148E-03  1296   0.143E-01    0.218E-01
DAV:  23    -0.729214958398E+03    0.28328E-03   -0.28449E-03   896   0.128E-01    0.779E-02
DAV:  24    -0.729215092694E+03   -0.13430E-03   -0.68709E-04   912   0.633E-02    0.515E-02
DAV:  25    -0.729215139764E+03   -0.47070E-04   -0.19443E-04   584   0.336E-02
   1 F= -.72921514E+03 E0= -.72921514E+03  d E =-.442687E-14  mag=     1.0000

  free  energy   TOTEN  =      -729.21513976 eV
  energy  without entropy=     -729.21513976  energy(sigma->0) =     -729.21513976

 spin component 1
 k-point     1 :       0.1470    0.1870    0.2500
  band No.  band energies     occupation
    208       3.0717      1.00000
    209       3.1597      1.00000
    210       3.2684      1.00000
    211       4.3644      1.00000
    212       4.7723      1.00000
    213       5.0212      1.00000
    214       6.8586      0.00000
    215       6.8973      0.00000
    216       6.9399      0.00000
    217       6.9896      0.00000
    218       7.0212      0.00000
    219       7.0420      0.00000
 spin component 2
 k-point     1 :       0.1470    0.1870    0.2500
  band No.  band energies     occupation
    207       3.0449      1.00000
    208       3.0795      1.00000
    209       3.2048      1.00000
    210       3.2784      1.00000
    211       5.1284      1.00000
    212       5.3944      1.00000
    213       6.3513      0.00000
    214       6.8565      0.00000
    215       6.9179      0.00000
    216       6.9309      0.00000
    217       6.9876      0.00000
    218       7.0244      0.00000
```

This single point took 3 min of wall time on 16 CPU cores. Its potentials at the atoms were these, and are compared with those of the old charge's relaxed cell. Its atoms are O 1 to 36, Ti 37 to 42, Ge 43 to 47, Sr 48 to 59 and Ru 60.

```
       1 -73.6884       2 -73.7004       3 -73.6571       4 -73.6889       5 -73.6267
       6 -73.7541       7 -73.7168       8 -73.6907       9 -73.7240      10 -73.7503
      11 -73.7019      12 -73.7230      13 -73.4740      14 -73.6595      15 -73.6800
      16 -73.7181      17 -73.6576      18 -73.6639      19 -73.6652      20 -73.5317
      21 -73.6669      22 -73.6656      23 -73.6945      24 -73.6810      25 -73.8635
      26 -73.6293      27 -73.7188      28 -73.4734      29 -73.5286      30 -73.7245
      31 -73.7453      32 -73.6493      33 -73.7542      34 -73.8653      35 -73.6475
      36 -73.6561      37 -57.8452      38 -57.9925      39 -57.9612      40 -57.8440
      41 -57.9593      42 -57.9933      43 -36.0763      44 -36.0497      45 -36.0508
      46 -36.0569      47 -36.0588      48 -39.3271      49 -39.3357      50 -39.3354
      51 -39.3505      52 -39.3208      53 -39.3896      54 -39.3475      55 -39.3797
      56 -39.3805      57 -39.3274      58 -39.3915      59 -39.3182      60 -67.3661
```

Here p = 0.000, and C = −0.092 V with a scatter of 0.046 V, so the correction is 0.000 − 0.4762 × (0.000)² + 0.4762 × (−1.000)² − (−1.000)(−0.092) − (−1)(0.000) = +0.384 eV. Charge −1 then relaxes by (−729.2151 + (0.384)) − (−729.5406 + (0.082)) = 0.63 eV.

The level is the difference of the two formation energies, −1.23 − (−1.98) = 0.75 eV above the valence band. Between the two relaxed structures the atoms move by ΔQ = √(Σ m Δr²) = 0.78 amu^½ Å, and the furthest by 0.06 Å. ΔQ counts only the supercell's atoms, so the frequency takes the relaxation energies E′ before any correction, 0.330 eV at charge 0 and 0.325 eV at −1. Taking that one coordinate as harmonic, ħω = ħ√(2E′)/ΔQ is then 66.9 and 66.5 meV. The Huang–Rhys factors, the corrected energies over those, are 9.9 and 9.4. An emission band's width is √(8 ln 2) S_g ħω_g √(coth(ħω_e/2kT)/S_e), where g is the state that it ends in and e the one that it starts from.

| The carrier comes from or goes to the | Zero-phonon line (eV) | Absorption (eV) | Emission (eV) | Width at 300 K (eV) |
|---|---|---|---|---|
| conduction band | 1.01 − 0.75 = 0.26 | 0.26 + 0.66 = 0.92 ± 0.35 | 0.26 − 0.63 = −0.37 ± 0.09 (so no light) |  |
| valence band | 0.75 | 0.75 + 0.63 = 1.37 ± 0.09 | 0.75 − 0.66 = 0.08 ± 0.35 | 0.55 |

## The Ti-on-Ru antisite (0/−1)

Among the native defects, the two relaxed states gave these values.

| State | E_defect − E_perfect (eV) | Far atoms' constant (V) | E_corr (eV) | E_f against the pure elements, at E_F = 0 (eV) |
|---|---|---|---|---|
| Ti-on-Ru antisite at 0 | 4.089 | 0.000 | 0.000 | −6.63 |
| Ti-on-Ru antisite at −1 | 9.323 | 0.003 | 0.072 | −5.85 |

At charge 0, with the atoms of charge −1, VASP ended with these iterations and levels, in eV.

```
       N       E                     dE             d eps       ncg     rms          rms(c)
...
DAV:  16    -0.737966376638E+03    0.10978E-01   -0.55998E-02  1192   0.611E-01    0.126E+00
DAV:  17    -0.737963197180E+03    0.31795E-02   -0.25549E-02  1304   0.439E-01    0.559E-01
DAV:  18    -0.737962479041E+03    0.71814E-03   -0.56224E-03  1096   0.206E-01    0.304E-01
DAV:  19    -0.737962109370E+03    0.36967E-03   -0.26882E-03  1112   0.160E-01    0.137E-01
DAV:  20    -0.737962234314E+03   -0.12494E-03   -0.82717E-04   808   0.713E-02    0.869E-02
DAV:  21    -0.737962256626E+03   -0.22312E-04   -0.28864E-04   560   0.437E-02
   1 F= -.73796226E+03 E0= -.73796226E+03  d E =-.978462E-15  mag=     2.0000

  free  energy   TOTEN  =      -737.96225663 eV
  energy  without entropy=     -737.96225663  energy(sigma->0) =     -737.96225663

 spin component 1
 k-point     1 :       0.1470    0.1870    0.2500
  band No.  band energies     occupation
    211       3.0740      1.00000
    212       3.1194      1.00000
    213       3.1538      1.00000
    214       3.2506      1.00000
    215       3.3096      1.00000
    216       3.5118      1.00000
    217       6.5632      0.00000
    218       6.5970      0.00000
    219       6.6171      0.00000
    220       6.6641      0.00000
    221       6.8497      0.00000
    222       6.9666      0.00000
 spin component 2
 k-point     1 :       0.1470    0.1870    0.2500
  band No.  band energies     occupation
    209       3.0547      1.00000
    210       3.0886      1.00000
    211       3.1523      1.00000
    212       3.2661      1.00000
    213       3.3182      1.00000
    214       4.0027      1.00000
    215       5.0625      0.00000
    216       5.1642      0.00000
    217       6.6177      0.00000
    218       6.6288      0.00000
    219       6.6667      0.00000
    220       6.9348      0.00000
```

This single point took 3 min of wall time on 16 CPU cores. Its potentials at the atoms were these, and are compared with those of the old charge's relaxed cell. Its atoms are O 1 to 36, Ti 37 to 43, Ge 44 to 47, Sr 48 to 59 and Ru 60.

```
       1 -73.5679       2 -73.5299       3 -73.5504       4 -73.5650       5 -73.5760
       6 -73.4958       7 -73.6189       8 -73.5536       9 -74.3694      10 -73.6088
      11 -73.5339      12 -73.6393      13 -74.5447      14 -73.6284      15 -73.6128
      16 -73.6053      17 -73.6044      18 -73.5570      19 -73.6086      20 -74.1565
      21 -73.5650      22 -73.6073      23 -73.6005      24 -73.6369      25 -73.5957
      26 -73.5856      27 -73.6258      28 -74.5735      29 -74.1650      30 -74.3534
      31 -73.6286      32 -73.5817      33 -73.4766      34 -73.5669      35 -73.5189
      36 -73.5236      37 -57.9174      38 -57.9584      39 -58.0285      40 -57.9189
      41 -58.0420      42 -57.9599      43 -57.6533      44 -35.8734      45 -35.8490
      46 -35.8646      47 -35.8210      48 -39.3710      49 -39.3718      50 -39.3393
      51 -39.3501      52 -39.3924      53 -39.1225      54 -39.3537      55 -39.1339
      56 -39.1253      57 -39.3855      58 -39.1282      59 -39.3459      60 -69.5328
```

Here p = 0.854, and C = 0.093 V with a scatter of 0.049 V, so the correction is 0.072 − 0.4762 × (−0.146)² + 0.4762 × (0.854)² − (0.854)(0.093) − (+1)(0.003) = +0.328 eV. Charge 0 then relaxes by (−737.9623 + (0.328)) − (−738.2914 + (0.000)) = 0.66 eV.

At charge −1, with the atoms of charge 0, VASP ended with these iterations and levels, in eV.

```
       N       E                     dE             d eps       ncg     rms          rms(c)
...
DAV:  19    -0.732807747194E+03   -0.68853E-02   -0.55659E-02  1072   0.587E-01    0.296E+00
DAV:  20    -0.732768806868E+03    0.38940E-01   -0.93041E-02  1024   0.721E-01    0.168E+00
DAV:  21    -0.732759321660E+03    0.94852E-02   -0.70448E-02  1152   0.620E-01    0.753E-01
DAV:  22    -0.732759106576E+03    0.21508E-03   -0.15892E-02  1208   0.325E-01    0.255E-01
DAV:  23    -0.732759116022E+03   -0.94466E-05   -0.43081E-03  1120   0.177E-01    0.170E-01
DAV:  24    -0.732759175269E+03   -0.59246E-04   -0.50573E-04   656   0.631E-02
   1 F= -.73275918E+03 E0= -.73275918E+03  d E =-.383793E-12  mag=     1.0000

  free  energy   TOTEN  =      -732.75917527 eV
  energy  without entropy=     -732.75917527  energy(sigma->0) =     -732.75917527

 spin component 1
 k-point     1 :       0.1470    0.1870    0.2500
  band No.  band energies     occupation
    211       3.0763      1.00000
    212       3.1574      1.00000
    213       3.2699      1.00000
    214       4.3624      1.00000
    215       4.7747      1.00000
    216       5.0213      1.00000
    217       6.5766      0.00000
    218       6.6146      0.00000
    219       6.6569      0.00000
    220       6.9784      0.00000
    221       7.0587      0.00000
    222       7.0988      0.00000
 spin component 2
 k-point     1 :       0.1470    0.1870    0.2500
  band No.  band energies     occupation
    210       3.0422      1.00000
    211       3.0838      1.00000
    212       3.2029      1.00000
    213       3.2790      1.00000
    214       5.1311      1.00000
    215       5.3995      1.00000
    216       6.3694      0.00000
    217       6.5925      0.00000
    218       6.6090      0.00000
    219       6.6479      0.00000
    220       6.9749      0.00000
    221       7.0565      0.00000
```

This single point took 4 min of wall time on 16 CPU cores. Its potentials at the atoms were these, and are compared with those of the old charge's relaxed cell. Its atoms are O 1 to 36, Ti 37 to 43, Ge 44 to 47, Sr 48 to 59 and Ru 60.

```
       1 -73.6566       2 -73.6753       3 -73.6640       4 -73.7029       5 -73.6063
       6 -73.6927       7 -73.7215       8 -73.6700       9 -73.7463      10 -73.7239
      11 -73.6844      12 -73.7129      13 -73.4871      14 -73.6408      15 -73.6663
      16 -73.7062      17 -73.6313      18 -73.6649      19 -73.6789      20 -73.5113
      21 -73.6656      22 -73.6508      23 -73.7148      24 -73.6791      25 -73.7617
      26 -73.6122      27 -73.6929      28 -73.4870      29 -73.5120      30 -73.7484
      31 -73.7446      32 -73.6788      33 -73.7319      34 -73.8425      35 -73.6465
      36 -73.6300      37 -57.7464      38 -57.9259      39 -57.8534      40 -57.7502
      41 -57.8730      42 -57.9060      43 -57.7450      44 -36.0460      45 -36.0012
      46 -36.0089      47 -36.0256      48 -39.3584      49 -39.3605      50 -39.3263
      51 -39.3390      52 -39.3445      53 -39.3997      54 -39.3391      55 -39.4027
      56 -39.3948      57 -39.3622      58 -39.4153      59 -39.3118      60 -67.3707
```

Here p = 0.000, and C = −0.105 V with a scatter of 0.057 V, so the correction is 0.000 − 0.4762 × (0.000)² + 0.4762 × (−1.000)² − (−1.000)(−0.105) − (−1)(0.000) = +0.371 eV. Charge −1 then relaxes by (−732.7592 + (0.371)) − (−733.0569 + (0.072)) = 0.60 eV.

The level is the difference of the two formation energies, −5.85 − (−6.63) = 0.77 eV above the valence band. Between the two relaxed structures the atoms move by ΔQ = √(Σ m Δr²) = 0.83 amu^½ Å, and the furthest by 0.06 Å. ΔQ counts only the supercell's atoms, so the frequency takes the relaxation energies E′ before any correction, 0.329 eV at charge 0 and 0.298 eV at −1. Taking that one coordinate as harmonic, ħω = ħ√(2E′)/ΔQ is then 63.1 and 60.0 meV. The Huang–Rhys factors, the corrected energies over those, are 10.4 and 9.9. An emission band's width is √(8 ln 2) S_g ħω_g √(coth(ħω_e/2kT)/S_e), where g is the state that it ends in and e the one that it starts from.

| The carrier comes from or goes to the | Zero-phonon line (eV) | Absorption (eV) | Emission (eV) | Width at 300 K (eV) |
|---|---|---|---|---|
| conduction band | 1.01 − 0.77 = 0.23 | 0.23 + 0.66 = 0.89 ± 0.36 | 0.23 − 0.60 = −0.36 ± 0.09 (so no light) |  |
| valence band | 0.77 | 0.77 + 0.60 = 1.37 ± 0.09 | 0.77 − 0.66 = 0.12 ± 0.36 | 0.54 |

## The Sr vacancy (−1/−2)

Among the native defects, the two relaxed states gave these values.

| State | E_defect − E_perfect (eV) | Far atoms' constant (V) | E_corr (eV) | E_f against the pure elements, at E_F = 0 (eV) |
|---|---|---|---|---|
| Sr vacancy at −1 | 26.416 | 0.273 | 0.343 | 7.39 |
| Sr vacancy at −2 | 31.047 | 0.226 | 0.729 | 7.88 |

At charge −1, with the atoms of charge −2, VASP ended with these iterations and levels, in eV.

```
       N       E                     dE             d eps       ncg     rms          rms(c)
...
DAV:  20    -0.715659378107E+03   -0.26813E-03   -0.10980E-03   776   0.845E-02    0.221E-01
DAV:  21    -0.715659790157E+03   -0.41205E-03   -0.13435E-03   832   0.116E-01    0.199E-01
DAV:  22    -0.715660424581E+03   -0.63442E-03   -0.39343E-03   936   0.219E-01    0.142E-01
DAV:  23    -0.715661239442E+03   -0.81486E-03   -0.98946E-03  1016   0.296E-01    0.114E-01
DAV:  24    -0.715661693091E+03   -0.45365E-03   -0.31981E-03   904   0.134E-01    0.108E-01
DAV:  25    -0.715661716237E+03   -0.23146E-04   -0.23984E-04   616   0.388E-02
   1 F= -.71566172E+03 E0= -.71566172E+03  d E =-.117223E-19  mag=     4.9999

  free  energy   TOTEN  =      -715.66171624 eV
  energy  without entropy=     -715.66171624  energy(sigma->0) =     -715.66171624

 spin component 1
 k-point     1 :       0.1470    0.1870    0.2500
  band No.  band energies     occupation
    207       2.9766      1.00000
    208       3.0157      1.00000
    209       3.1008      1.00000
    210       3.1352      1.00000
    211       3.1577      1.00000
    212       3.3378      1.00000
    213       6.1449      0.00000
    214       6.4460      0.00000
    215       6.6365      0.00000
    216       6.6892      0.00000
    217       6.7109      0.00000
    218       6.7551      0.00000
 spin component 2
 k-point     1 :       0.1470    0.1870    0.2500
  band No.  band energies     occupation
    202       2.9115      1.00000
    203       2.9483      1.00000
    204       3.0073      1.00000
    205       3.0761      1.00000
    206       3.1706      1.00000
    207       4.1884      1.00000
    208       4.4619      0.00000
    209       4.8761      0.00000
    210       4.9500      0.00000
    211       5.2325      0.00000
    212       5.3288      0.00000
    213       6.6628      0.00000
```

This single point took 3 min of wall time on 16 CPU cores. Its potentials at the atoms were these, and are compared with those of the old charge's relaxed cell. Its atoms are O 1 to 36, Ti 37 to 42, Ge 43 to 46, Sr 47 to 57 and Ru 58 to 59.

```
       1 -73.8173       2 -73.8415       3 -74.3572       4 -74.3532       5 -74.3147
       6 -74.4291       7 -73.8777       8 -73.8562       9 -74.5606      10 -73.6296
      11 -73.6186      12 -73.6674      13 -74.5610      14 -73.5613      15 -73.8122
      16 -73.8202      17 -73.7509      18 -73.9403      19 -73.6161      20 -74.5793
      21 -73.8848      22 -73.8359      23 -73.8167      24 -73.7960      25 -74.3458
      26 -73.7512      27 -73.7997      28 -74.4100      29 -74.5290      30 -74.6579
      31 -73.6489      32 -74.1218      33 -73.6504      34 -73.7467      35 -73.6082
      36 -73.6242      37 -58.2745      38 -58.2746      39 -58.1367      40 -58.1641
      41 -58.2169      42 -58.2622      43 -36.0429      44 -36.1195      45 -36.1218
      46 -36.0396      47 -39.6896      48 -39.5748      49 -39.3989      50 -39.7077
      51 -39.3940      52 -39.6022      53 -39.4161      54 -39.4862      55 -39.5710
      56 -39.4796      57 -39.3626      58 -69.7928      59 -70.3811
```

Here p = 1.709, and C = 0.244 V with a scatter of 0.325 V, so the correction is 0.729 − 0.4762 × (−0.291)² + 0.4762 × (0.709)² − (0.709)(0.244) − (+1)(0.226) = +0.529 eV. Charge −1 then relaxes by (−715.6617 + (0.529)) − (−715.9644 + (0.343)) = 0.49 eV. At these atoms the hole is spread widely enough to count as a band's, so the defect's own relaxation energy may be larger than this.

At charge −2, with the atoms of charge −1, VASP ended with these iterations and levels, in eV.

```
       N       E                     dE             d eps       ncg     rms          rms(c)
...
DAV:  15    -0.711008568726E+03   -0.53381E-02   -0.53266E-02  1192   0.794E-01    0.702E-01
DAV:  16    -0.711006317534E+03    0.22512E-02   -0.12068E-02  1232   0.370E-01    0.400E-01
DAV:  17    -0.711006945288E+03   -0.62775E-03   -0.97556E-03  1168   0.259E-01    0.188E-01
DAV:  18    -0.711007327932E+03   -0.38264E-03   -0.10300E-03   912   0.107E-01    0.143E-01
DAV:  19    -0.711007419559E+03   -0.91627E-04   -0.11953E-03   888   0.851E-02    0.103E-01
DAV:  20    -0.711007525911E+03   -0.10635E-03   -0.18760E-04   592   0.485E-02
   1 F= -.71100753E+03 E0= -.71100753E+03  d E =-.129227E-12  mag=     4.0000

  free  energy   TOTEN  =      -711.00752591 eV
  energy  without entropy=     -711.00752591  energy(sigma->0) =     -711.00752591

 spin component 1
 k-point     1 :       0.1470    0.1870    0.2500
  band No.  band energies     occupation
    207       3.2883      1.00000
    208       3.3387      1.00000
    209       3.4996      1.00000
    210       3.6729      1.00000
    211       3.9107      1.00000
    212       4.2210      1.00000
    213       6.6799      0.00000
    214       6.7224      0.00000
    215       6.7483      0.00000
    216       6.7631      0.00000
    217       6.7974      0.00000
    218       6.8256      0.00000
 spin component 2
 k-point     1 :       0.1470    0.1870    0.2500
  band No.  band energies     occupation
    203       2.9134      1.00000
    204       2.9509      1.00000
    205       3.0483      1.00000
    206       3.1419      1.00000
    207       4.2762      1.00000
    208       4.9019      1.00000
    209       5.4245      0.00000
    210       5.5197      0.00000
    211       5.8169      0.00000
    212       5.9166      0.00000
    213       6.6845      0.00000
    214       6.7656      0.00000
```

This single point took 1 min of wall time on 16 CPU cores. Its potentials at the atoms were these, and are compared with those of the old charge's relaxed cell. Its atoms are O 1 to 36, Ti 37 to 42, Ge 43 to 46, Sr 47 to 57 and Ru 58 to 59.

```
       1 -73.9205       2 -74.0849       3 -74.2628       4 -74.1271       5 -74.0976
       6 -74.3933       7 -73.9742       8 -73.9374       9 -73.7370      10 -73.7442
      11 -73.9078      12 -73.7797      13 -73.9778      14 -73.7049      15 -73.9349
      16 -73.8938      17 -73.8609      18 -74.0205      19 -73.7173      20 -73.7422
      21 -73.9111      22 -73.9400      23 -73.8695      24 -73.9356      25 -74.2955
      26 -73.8833      27 -73.9531      28 -74.0065      29 -73.8272      30 -73.8066
      31 -73.7246      32 -73.9048      33 -73.9255      34 -73.9299      35 -73.6991
      36 -73.6862      37 -58.2084      38 -58.2378      39 -58.1330      40 -58.0395
      41 -58.2441      42 -58.1238      43 -36.2714      44 -36.2936      45 -36.2937
      46 -36.2486      47 -39.6285      48 -39.6373      49 -39.4336      50 -39.6702
      51 -39.6365      52 -39.6030      53 -39.6526      54 -39.7279      55 -39.5484
      56 -39.7030      57 -39.4148      58 -69.1470      59 -68.9393
```

Here p = 0.854, and C = −0.113 V with a scatter of 0.091 V, so the correction is 0.343 − 0.4762 × (−0.146)² + 0.4762 × (−1.146)² − (−1.146)(−0.113) − (−1)(0.273) = +1.102 eV. Charge −2 then relaxes by (−711.0075 + (1.102)) − (−711.3325 + (0.729)) = 0.70 eV.

The level is the difference of the two formation energies, 7.88 − (7.39) = 0.49 eV above the valence band. At charge −1 the hole is on a host Ru 3.3 Å away. A carrier spread out at the other charge's atoms, so the marked energies may be only bounds, with no band shape.

| The carrier comes from or goes to the | Zero-phonon line (eV) | Absorption (eV) | Emission (eV) | Width at 300 K (eV) |
|---|---|---|---|---|
| conduction band | 1.01 − 0.49 = 0.52 | 0.52 + 0.49 = 1.01 ± 0.25 or more | 0.52 − 0.70 = −0.18 ± 0.14 (so no light) |  |
| valence band | 0.49 | 0.49 + 0.70 = 1.18 ± 0.14 | 0.49 − 0.49 = 0.00 ± 0.25 or less (so no light) |  |

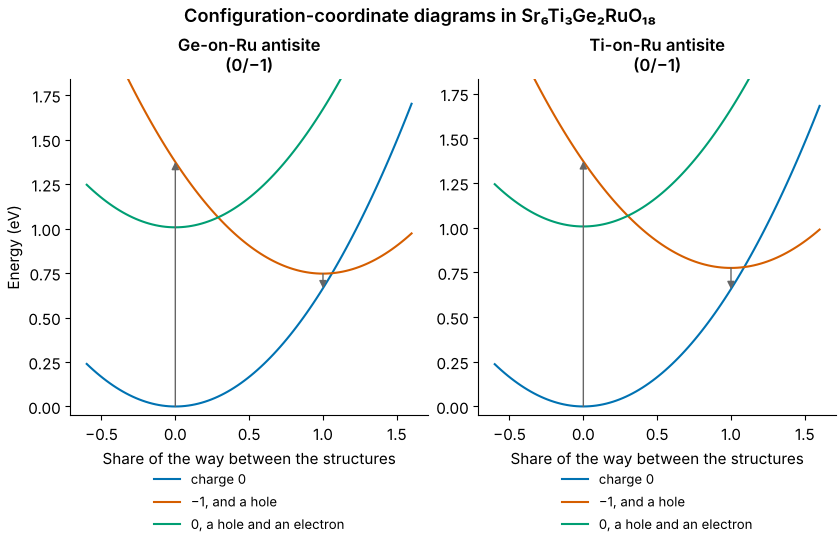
For two transitions that have a band shape, each charge state's energy along the straight line between the two relaxed structures, drawn as a parabola through its two calculated points. The arrow up is absorption of an electron from the valence band into the defect, and any arrow down is emission as a hole is caught. The green curve is the blue one raised by the gap.

## Limits

Only two points fix each parabola, so a large change of structure is described roughly. No transition's strength was calculated, nor the rate at which it would pass without light, so these are where bands would lie and not how bright they would be. An absorption above the gap would be hidden by the crystal's own. The error bars leave out the cell's size and the functional. The Ge-on-Ru antisite (+1/0) and Ti-on-Ru antisite (+1/0) are left out, as the orbital that would be filled or emptied is centred far from the defect.
